# Phonon polaritons: Dy3V3Pb2F32, polymorph S1

The nominal charges in Dy3V3Pb2F32 are Dy +3, V +5, Pb +4 and F -1.

The modes are from r²SCAN+rVV10, and the response to a field from r²SCAN, in our DFT code. The log of the vibrations tells of the 4f electrons.

Light and a polar vibration of the same frequency mix into a phonon polariton. Its wave vector is k = 2πν√ε(ν), where ε(ν) is ε∞ plus each mode's S/(ν₀² − ν²). The strengths S follow from the Born charges and the modes, and are printed in the log of the infrared spectrum.

With ε∞ of 2.634, 2.674 and 2.646 along x, y and z, and without damping, these give the following. A dash marks a negative permittivity, at which no wave travels. Only the diagonal is used, which is approximate in a crystal of this low symmetry.

| cm⁻¹ | ε xx | ε yy | ε zz | k/2π along x, y, z's fields (cm⁻¹) |
| --- | --- | --- | --- | --- |
| 15.4 | 8.51 | 9.01 | 6.96 | 45 46 41 |
| 30.4 | 8.74 | 9.42 | 7.14 | 90 93 81 |
| 45.4 | 9.19 | 9.46 | 7.82 | 138 140 127 |
| 60.4 | 10.51 | 15.27 | 7.68 | 196 236 167 |
| 75.4 | 12.07 | 11.66 | 7.39 | 262 257 205 |
| 90.4 | 15.69 | 18.59 | 13.19 | 358 390 328 |
| 105.4 | 6.28 | 2.96 | 9.07 | 264 181 317 |
| 120.4 | -226.93 | 13.63 | -6.21 | – 444 – |
| 135.4 | 13.80 | 27.96 | -1.82 | 503 716 – |
| 150.4 | 9.21 | 9.15 | 5.66 | 456 455 358 |
| 165.4 | 9.22 | -1.92 | 8.43 | 502 – 480 |
| 180.4 | -21.55 | 0.49 | -4.44 | – 126 – |
| 195.4 | 1.39 | 5.05 | 8.02 | 230 439 553 |
| 210.4 | 2.19 | 2.23 | 5.75 | 311 314 504 |
| 225.4 | 1.59 | -0.63 | -2.10 | 284 – – |
| 240.4 | 5.10 | 4.03 | 17.61 | 543 482 1009 |
| 255.4 | 4.91 | 8.11 | -18.84 | 566 727 – |
| 270.4 | 3.96 | 0.83 | 0.86 | 538 246 251 |
| 285.4 | 7.09 | 436.17 | 63.16 | 760 5960 2268 |
| 300.4 | 1.19 | 0.19 | 2.65 | 328 130 489 |
| 315.4 | 1.55 | 0.76 | -5.33 | 392 274 – |
| 330.4 | 1.55 | 1.30 | 1.04 | 412 376 337 |
| 345.4 | -1.65 | 5.53 | 2.82 | – 813 580 |
| 360.4 | 1.68 | 0.74 | 2.02 | 467 311 513 |
| 375.4 | -0.20 | 1.99 | 3.36 | – 529 688 |
| 390.4 | 4.16 | 3.09 | 3.66 | 796 687 747 |
| 405.4 | -2.31 | 2.95 | 3.43 | – 696 751 |
| 420.4 | 2.36 | 4.97 | 10.11 | 646 937 1337 |
| 435.4 | 2.27 | 3.63 | 7.63 | 656 830 1203 |
| 450.4 | 4.72 | 152.78 | 16.71 | 978 5567 1841 |
| 465.4 | 2.08 | 4.94 | 3.78 | 671 1034 905 |
| 480.4 | 13.26 | 12.49 | 61.60 | 1749 1698 3770 |
| 495.4 | 10.01 | 22.24 | -2.06 | 1567 2336 – |
| 510.4 | 0.24 | 24.94 | 20.08 | 252 2549 2287 |
| 525.4 | -0.57 | -0.18 | 1.30 | – – 600 |
| 540.4 | 0.64 | 1.87 | 3.48 | 434 740 1008 |
| 555.4 | 0.86 | 2.27 | 4.47 | 517 836 1175 |
| 570.4 | 1.36 | 1.48 | 6.36 | 665 694 1439 |
| 585.4 | 1.29 | 1.59 | -4.56 | 664 738 – |
| 600.4 | 1.94 | 2.91 | 1.07 | 836 1025 621 |
| 615.4 | 2.26 | 4.24 | 2.54 | 926 1268 980 |
| 630.4 | 2.61 | -44.11 | -38.37 | 1018 – – |
| 645.4 | 3.56 | 10.86 | 5.14 | 1217 2127 1463 |
| 660.4 | 4.19 | 2.64 | 0.90 | 1352 1073 628 |
| 675.4 | -14.92 | -16.84 | 1.83 | – – 914 |
| 690.4 | 1.56 | 0.70 | 1.17 | 861 576 748 |
| 705.4 | 2.83 | 2.13 | 1.94 | 1187 1029 983 |
| 720.4 | 4.28 | 3.43 | 2.40 | 1490 1333 1117 |
| 735.4 | 12.04 | 7.32 | 3.05 | 2552 1990 1285 |
| 750.4 | 3.07 | -17.77 | 3.96 | 1315 – 1493 |
| 765.4 | -6.05 | -8.34 | 8.32 | – – 2208 |
| 780.4 | -1.20 | -0.60 | -31.63 | – – – |
| 795.4 | 0.28 | 0.05 | -2.96 | 418 169 – |
| 810.4 | 0.10 | 0.19 | -2.52 | 251 356 – |
| 825.4 | 0.98 | 0.92 | 0.45 | 818 792 554 |
| 840.4 | 1.20 | 1.14 | 0.89 | 921 899 794 |
| 855.4 | 1.36 | 1.31 | 1.15 | 996 978 918 |
| 870.4 | 1.47 | 1.43 | 1.33 | 1057 1042 1004 |
| 885.4 | 1.57 | 1.54 | 1.46 | 1110 1097 1071 |
| 900.4 | 1.65 | 1.62 | 1.57 | 1157 1147 1127 |
| 915.4 | 1.72 | 1.70 | 1.65 | 1201 1192 1177 |
| 930.4 | 1.78 | 1.76 | 1.72 | 1241 1234 1222 |
| 945.4 | 1.83 | 1.81 | 1.79 | 1279 1273 1263 |
| 960.4 | 1.88 | 1.86 | 1.84 | 1316 1311 1302 |
| 975.4 | 1.92 | 1.91 | 1.88 | 1351 1347 1339 |
| 990.4 | 1.95 | 1.95 | 1.93 | 1384 1382 1375 |
| 1005.4 | 1.99 | 1.98 | 1.96 | 1417 1416 1409 |
| 1020.4 | 2.02 | 2.02 | 2.00 | 1449 1449 1442 |

Where some of the whole tensor's principal values are negative and others positive the crystal is hyperbolic, and guides light on cones. These are the ranges over which the number of negative values stays the same, leaving out those narrower than 3 cm⁻¹:

| From (cm⁻¹) | To (cm⁻¹) | Signs |
| --- | --- | --- |
| 136 | 140 | one principal value negative |
| 154 | 162 | one principal value negative |
| 164 | 168 | one principal value negative |
| 180 | 187 | one principal value negative |
| 188 | 195 | one principal value negative |
| 204 | 209 | one principal value negative |
| 247 | 251 | one principal value negative |
| 262 | 266 | one principal value negative |
| 276 | 280 | one principal value negative |
| 281 | 285 | one principal value negative |
| 286 | 291 | one principal value negative |
| 292 | 295 | one principal value negative |
| 314 | 317 | one principal value negative |
| 323 | 326 | two negative |
| 348 | 351 | one principal value negative |
| 353 | 358 | one principal value negative |
| 412 | 417 | one principal value negative |
| 431 | 437 | one principal value negative |
| 442 | 450 | one principal value negative |
| 451 | 455 | one principal value negative |
| 462 | 468 | one principal value negative |
| 476 | 481 | one principal value negative |
| 482 | 496 | two negative |
| 499 | 510 | two negative |
| 511 | 516 | all three negative |
| 516 | 520 | two negative |
| 520 | 538 | one principal value negative |
| 546 | 554 | one principal value negative |
| 561 | 567 | one principal value negative |
| 573 | 580 | one principal value negative |
| 584 | 593 | one principal value negative |
| 630 | 647 | one principal value negative |
| 649 | 655 | one principal value negative |
| 674 | 683 | one principal value negative |
| 686 | 693 | one principal value negative |
| 740 | 748 | one principal value negative |
| 749 | 754 | one principal value negative |
| 754 | 759 | two negative |
| 759 | 764 | one principal value negative |
| 767 | 779 | two negative |
| 779 | 785 | all three negative |
| 787 | 792 | one principal value negative |
| 792 | 796 | two negative |
| 796 | 807 | one principal value negative |
| 810 | 818 | one principal value negative |

A flat face binds a surface polariton near where ε rises through −1, and a small sphere resonates where it rises through −2. Taking each axis as if it were isotropic, and leaving out crossings that lie within 1 cm⁻¹ of a mode with strength along that axis:

| Axis | ε = −1 (cm⁻¹) | ε = −2 (cm⁻¹) |
| --- | --- | --- |
| x | 94, 104, 124, 157, 179, 185, 192, 245, 268, 282, 297, 300, 326, 346, 375, 416, 433, 444, 464, 479, 487, 522, 680, 744, 749, 762, 774, 781 | 104, 124, 156, 178, 184, 191, 245, 268, 281, 297, 300, 325, 345, 375, 415, 433, 444, 464, 479, 486, 516, 679, 744, 749, 762, 770 |
| y | 105, 112, 138, 167, 177, 207, 261, 269, 283, 287, 300, 303, 307, 326, 432, 454, 483, 509, 521, 548, 563, 635, 651, 682, 761, 776 | 104, 112, 138, 165, 206, 217, 269, 282, 287, 300, 303, 306, 325, 349, 432, 454, 483, 509, 517, 547, 563, 634, 650, 680, 760, 771 |
| z | 163, 170, 177, 206, 217, 245, 250, 257, 282, 293, 297, 326, 354, 446, 464, 496, 502, 513, 548, 564, 578, 589, 636, 650, 685, 789, 800, 812 | 163, 170, 205, 217, 245, 250, 257, 281, 292, 297, 316, 325, 446, 464, 495, 512, 548, 564, 577, 587, 635, 649, 685, 788, 797, 811 |

With a break of under 0.5 cm⁻¹ taken as none, the widest band in which ε is under −1 is 499.4–521.7 cm⁻¹ along x, 153.0–166.6 cm⁻¹ along y and 481.4–496.5 cm⁻¹ along z. Such a band can end within 1 cm⁻¹ of a mode, and so at a crossing that the table leaves out.

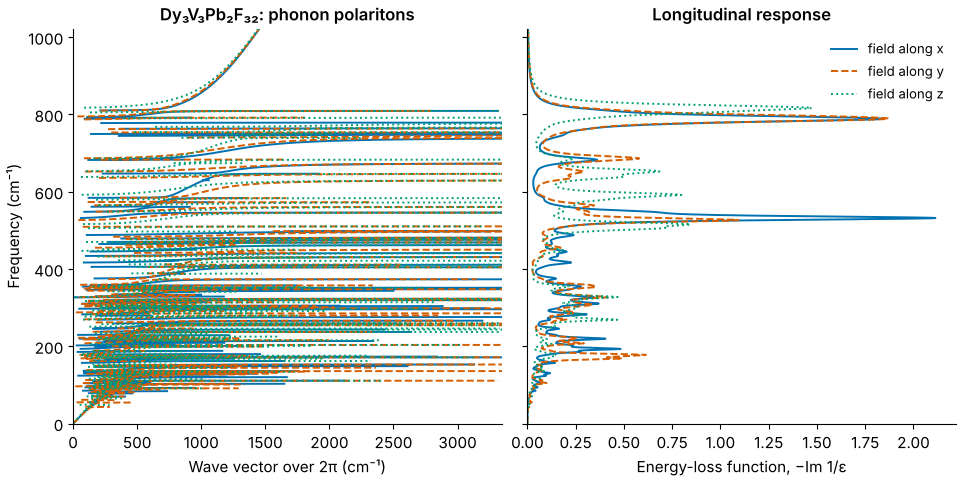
Left: the dispersion of light in polymorph S1 of Dy3V3Pb2F32, without damping, for a field along each Cartesian axis. No wave travels where a curve is missing. Right: the energy-loss function with the assumed widths, which peaks at the longitudinal frequencies.

The widest ranges over which it is hyperbolic without a break, on a grid with steps of 0.17 cm⁻¹, are 476–510, 740–767 and 630–655 cm⁻¹.
